# Inelastic neutron scattering: KRbAgSn3F9, polymorph F1

The nominal charges in KRbAgSn3F9 are K +1, Rb +1, Ag +1, Sn +2 and F -1.

The phonons here are calculated in the learned interatomic potential that was used for the structure search.

A neutron that creates a phonon loses that phonon's energy, so the scattering at each momentum transfer Q maps the spectrum. For one mode of angular frequency ω and eigenvector e, the strength is |Σ b·exp(−Q·U·Q/2)·(Q·e)/√m|²·(n + 1)·ħ/(2ω). Σ runs over the primitive cell's N atoms, b is the natural element's coherent scattering length in pymatgen's table, U the atom's mean square displacement, m its mass and n the mode's occupation. The dynamical matrix is taken at Q with the atoms' positions in its phases, so e already holds the phase factor through which the atoms interfere. S(Q, E) is the sum of the strengths in an energy bin, averaged over the directions of Q, and divided by N and by the bin's width. Modes under 0.1 THz are left out.

Polymorph F1 is an ensemble of orderings. This covers ordering F1-1 (P1, 30 atoms), ordering F1-3 (P1, 30 atoms) and ordering F1-4 (P1, 30 atoms), which stand for 66%, 20% and 13% of its weight at 300 K, each for itself and for any uncalculated orderings that are assigned to it.

## Ordering F1-1

The phonons are the learned potential's, from a supercell of 2250 atoms. In each of 40 shells of Q, 0.25 1/Å thick, 100 vectors were drawn at random. The table gives S(Q, E) in thousandths of fm² per meV and atom, averaged over ranges of Q in 1/Å. Empty rows are skipped. Below the optical modes the scattering comes from few of the vectors, and is the least sure. Warming fills the low modes, but its thermal factor also weakens every one-phonon line, so the warm spectrum can lie under the cold one at high energies.

| Energy (meV) | 20 K, Q 0 to 2 | 20 K, Q 2 to 4 | 20 K, Q 4 to 6 | 20 K, Q 6 to 8 | 20 K, Q 8 to 10 | 300 K, Q 2 to 10 |
| --- | --- | --- | --- | --- | --- | --- |
| 0.0 to 1.8 | 0.8 | 20.7 | 55.9 | 31.3 | 144.7 | 298.6 |
| 1.8 to 3.7 | 4.6 | 71.4 | 159.3 | 285.5 | 370.1 | 528.2 |
| 3.7 to 5.5 | 5.4 | 69.8 | 167.3 | 311.3 | 411.4 | 461.0 |
| 5.5 to 7.4 | 5.2 | 60.1 | 140.7 | 281.6 | 359.8 | 339.0 |
| 7.4 to 9.2 | 3.8 | 45.9 | 107.3 | 199.6 | 274.9 | 215.5 |
| 9.2 to 11.1 | 4.5 | 50.6 | 128.3 | 228.5 | 300.7 | 204.7 |
| 11.1 to 12.9 | 5.5 | 54.0 | 128.6 | 224.8 | 307.6 | 175.4 |
| 12.9 to 14.8 | 4.7 | 45.5 | 106.3 | 188.7 | 264.0 | 134.1 |
| 14.8 to 16.6 | 5.4 | 45.5 | 115.9 | 199.3 | 265.2 | 132.1 |
| 16.6 to 18.5 | 4.0 | 31.0 | 78.0 | 130.8 | 171.5 | 81.0 |
| 18.5 to 20.3 | 2.6 | 21.6 | 50.5 | 80.3 | 114.0 | 48.7 |
| 20.3 to 22.1 | 2.1 | 14.6 | 35.9 | 61.5 | 88.0 | 32.5 |
| 22.1 to 24.0 | 2.6 | 18.5 | 46.9 | 77.8 | 110.6 | 41.5 |
| 24.0 to 25.8 | 3.9 | 26.0 | 64.1 | 107.0 | 151.0 | 51.1 |
| 25.8 to 27.7 | 2.2 | 13.3 | 33.3 | 55.5 | 74.4 | 22.7 |
| 27.7 to 29.5 | 2.9 | 16.8 | 41.0 | 66.4 | 91.0 | 29.8 |
| 29.5 to 31.4 | 2.8 | 15.0 | 36.1 | 61.9 | 87.2 | 25.6 |
| 31.4 to 33.2 | 2.0 | 10.0 | 24.6 | 40.5 | 52.4 | 17.7 |
| 33.2 to 35.1 | 1.4 | 5.8 | 15.8 | 27.4 | 38.3 | 12.4 |
| 35.1 to 36.9 | 2.0 | 9.8 | 22.4 | 40.0 | 59.8 | 19.0 |
| 36.9 to 38.8 | 1.2 | 5.9 | 15.5 | 26.8 | 37.3 | 11.1 |
| 38.8 to 40.6 | 1.3 | 5.3 | 12.4 | 21.6 | 30.0 | 8.5 |
| 40.6 to 42.4 | 1.2 | 4.8 | 11.7 | 20.0 | 26.8 | 8.1 |
| 42.4 to 44.3 | 1.1 | 4.6 | 12.3 | 19.8 | 28.5 | 8.0 |
| 44.3 to 46.1 | 0.6 | 4.1 | 9.3 | 14.8 | 20.5 | 5.3 |
| 46.1 to 48.0 | 0.0 | 0.4 | 1.1 | 1.9 | 2.4 | 0.6 |
| 48.0 to 49.8 | 0.6 | 4.9 | 13.4 | 20.9 | 32.6 | 10.6 |
| 49.8 to 51.7 | 0.3 | 2.7 | 5.9 | 8.6 | 14.9 | 4.6 |
| 51.7 to 53.5 | 0.0 | 0.2 | 0.7 | 1.4 | 1.0 | 0.5 |
| 53.5 to 55.4 | 0.0 | 0.0 | 0.1 | 0.0 | 0.3 | 0.1 |
| 57.2 to 59.1 | 0.0 | 0.1 | 0.2 | 0.6 | 1.3 | 0.3 |
| 59.1 to 60.9 | 0.7 | 5.0 | 15.0 | 24.0 | 34.8 | 10.3 |
| 60.9 to 62.7 | 1.3 | 7.6 | 20.6 | 34.7 | 50.9 | 13.6 |
| 62.7 to 64.6 | 1.1 | 5.9 | 15.0 | 25.9 | 38.5 | 10.1 |
| 64.6 to 66.4 | 1.5 | 6.4 | 17.7 | 30.7 | 43.1 | 11.0 |
| 66.4 to 68.3 | 0.5 | 2.2 | 5.7 | 9.2 | 14.3 | 3.9 |
| 68.3 to 70.1 | 0.4 | 1.6 | 5.2 | 8.1 | 12.6 | 3.2 |
| 70.1 to 72.0 | 0.2 | 1.0 | 1.8 | 4.0 | 6.7 | 1.4 |

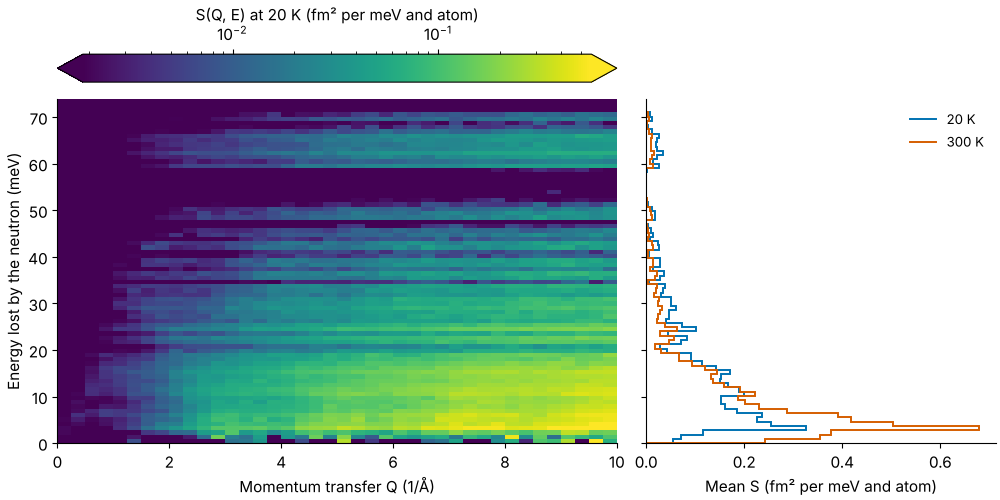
The coherent one-phonon scattering by a powder of ordering F1-1 at 20 K (left, on a logarithmic scale), and its mean over Q from 2 to 10 1/Å at two temperatures (right). The speckle comes from sampling 100 vectors in each shell of Q.

These are the peaks of the mean spectrum at 20 K. A peak is a bin, 0.92 meV wide, that stands over three combined standard errors above the dip between it and any higher one. The search starts after the first bin that lies wholly above 0.1 THz, and at most the ten highest are listed.

| Energy (meV) | THz | S (fm² per meV and atom) | Standard error of S over ten batches of directions |
| --- | --- | --- | --- |
| 3.2 | 0.78 | 0.3269 | ±0.0056 |
| 10.6 | 2.57 | 0.2005 | ±0.0024 |
| 15.2 | 3.68 | 0.1710 | ±0.0025 |
| 22.6 | 5.47 | 0.0834 | ±0.0010 |
| 24.5 | 5.91 | 0.1019 | ±0.0012 |
| 29.1 | 7.03 | 0.0609 | ±0.0010 |
| 33.7 | 8.14 | 0.0386 | ±0.0010 |
| 36.5 | 8.81 | 0.0369 | ±0.0007 |
| 38.3 | 9.26 | 0.0287 | ±0.0008 |
| 62.3 | 15.06 | 0.0341 | ±0.0008 |

## Ordering F1-3

The phonons are the learned potential's, from a supercell of 2250 atoms. In each of 40 shells of Q, 0.25 1/Å thick, 100 vectors were drawn at random. The table gives S(Q, E) in thousandths of fm² per meV and atom, averaged over ranges of Q in 1/Å. Empty rows are skipped. Below the optical modes the scattering comes from few of the vectors, and is the least sure. Warming fills the low modes, but its thermal factor also weakens every one-phonon line, so the warm spectrum can lie under the cold one at high energies.

| Energy (meV) | 20 K, Q 0 to 2 | 20 K, Q 2 to 4 | 20 K, Q 4 to 6 | 20 K, Q 6 to 8 | 20 K, Q 8 to 10 | 300 K, Q 2 to 10 |
| --- | --- | --- | --- | --- | --- | --- |
| 0.0 to 1.8 | 2.2 | 65.6 | 165.8 | 197.0 | 276.7 | 396.8 |
| 1.8 to 3.7 | 5.8 | 90.6 | 196.4 | 332.0 | 423.2 | 493.0 |
| 3.7 to 5.5 | 5.5 | 64.3 | 150.9 | 269.5 | 370.2 | 404.4 |
| 5.5 to 7.4 | 5.6 | 62.3 | 143.5 | 276.8 | 361.3 | 325.6 |
| 7.4 to 9.2 | 3.4 | 42.1 | 99.8 | 182.6 | 243.2 | 191.7 |
| 9.2 to 11.1 | 4.2 | 47.9 | 117.9 | 212.9 | 273.2 | 175.2 |
| 11.1 to 12.9 | 5.4 | 52.8 | 127.1 | 218.9 | 291.0 | 155.4 |
| 12.9 to 14.8 | 4.8 | 46.9 | 109.3 | 188.8 | 257.7 | 126.0 |
| 14.8 to 16.6 | 5.8 | 48.1 | 120.8 | 207.2 | 267.8 | 130.4 |
| 16.6 to 18.5 | 3.4 | 26.0 | 65.7 | 108.3 | 142.0 | 63.7 |
| 18.5 to 20.3 | 3.0 | 23.4 | 53.0 | 88.3 | 125.2 | 47.7 |
| 20.3 to 22.2 | 2.4 | 16.4 | 42.8 | 68.0 | 95.8 | 35.3 |
| 22.2 to 24.0 | 2.7 | 18.6 | 44.3 | 81.8 | 110.3 | 37.5 |
| 24.0 to 25.9 | 3.1 | 20.2 | 50.9 | 81.4 | 117.1 | 37.9 |
| 25.9 to 27.7 | 2.3 | 14.3 | 34.4 | 56.8 | 69.7 | 20.0 |
| 27.7 to 29.6 | 3.0 | 17.2 | 40.8 | 63.2 | 86.9 | 26.1 |
| 29.6 to 31.4 | 2.9 | 15.3 | 36.1 | 59.2 | 80.5 | 22.8 |
| 31.4 to 33.3 | 1.7 | 8.2 | 19.0 | 31.6 | 41.7 | 13.6 |
| 33.3 to 35.1 | 1.7 | 7.5 | 19.2 | 34.6 | 46.6 | 15.0 |
| 35.1 to 37.0 | 2.0 | 9.6 | 23.1 | 42.0 | 58.5 | 18.6 |
| 37.0 to 38.8 | 1.1 | 5.8 | 14.0 | 22.0 | 35.5 | 9.9 |
| 38.8 to 40.7 | 1.2 | 4.8 | 11.2 | 19.9 | 26.0 | 6.9 |
| 40.7 to 42.5 | 1.3 | 4.6 | 10.6 | 19.2 | 26.5 | 7.3 |
| 42.5 to 44.4 | 1.1 | 4.5 | 12.8 | 19.0 | 26.2 | 7.5 |
| 44.4 to 46.2 | 0.5 | 3.0 | 7.0 | 10.7 | 13.3 | 3.3 |
| 46.2 to 48.1 | 0.2 | 1.9 | 4.3 | 6.5 | 8.0 | 1.7 |
| 48.1 to 49.9 | 0.6 | 4.8 | 13.1 | 19.6 | 32.1 | 10.2 |
| 49.9 to 51.7 | 0.3 | 2.8 | 5.8 | 8.8 | 15.0 | 4.6 |
| 51.7 to 53.6 | 0.0 | 0.2 | 0.8 | 1.6 | 2.1 | 0.6 |
| 53.6 to 55.4 | 0.0 | 0.0 | 0.1 | 0.1 | 0.2 | 0.1 |
| 57.3 to 59.1 | 0.0 | 0.1 | 0.3 | 0.4 | 0.9 | 0.2 |
| 59.1 to 61.0 | 0.6 | 5.0 | 14.8 | 23.6 | 35.5 | 10.0 |
| 61.0 to 62.8 | 1.2 | 6.6 | 18.4 | 30.0 | 43.7 | 11.3 |
| 62.8 to 64.7 | 1.4 | 7.0 | 18.1 | 31.3 | 43.0 | 10.2 |
| 64.7 to 66.5 | 1.3 | 6.2 | 16.5 | 27.9 | 42.2 | 9.3 |
| 66.5 to 68.4 | 0.5 | 2.1 | 5.5 | 9.4 | 13.4 | 3.5 |
| 68.4 to 70.2 | 0.4 | 1.7 | 5.0 | 7.8 | 11.9 | 2.9 |
| 70.2 to 72.1 | 0.2 | 0.9 | 1.8 | 3.8 | 5.6 | 1.1 |

These are the peaks of the mean spectrum at 20 K. A peak is a bin, 0.92 meV wide, that stands over three combined standard errors above the dip between it and any higher one. The search starts after the first bin that lies wholly above 0.1 THz, and at most the ten highest are listed. The spectrum is highest at 1.4 meV, with S = 0.3000 ±0.0151, but that bin doesn't pass this test, so the table omits it.

| Energy (meV) | THz | S (fm² per meV and atom) | Standard error of S over ten batches of directions |
| --- | --- | --- | --- |
| 3.2 | 0.78 | 0.2770 | ±0.0068 |
| 6.0 | 1.45 | 0.2296 | ±0.0062 |
| 11.6 | 2.79 | 0.1955 | ±0.0020 |
| 16.2 | 3.91 | 0.1621 | ±0.0021 |
| 18.9 | 4.58 | 0.1116 | ±0.0013 |
| 21.7 | 5.25 | 0.0762 | ±0.0017 |
| 24.5 | 5.92 | 0.0918 | ±0.0017 |
| 28.2 | 6.82 | 0.0577 | ±0.0011 |
| 33.7 | 8.16 | 0.0484 | ±0.0009 |
| 35.6 | 8.60 | 0.0435 | ±0.0010 |

## Ordering F1-4

The phonons are the learned potential's, from a supercell of 2430 atoms. In each of 40 shells of Q, 0.25 1/Å thick, 100 vectors were drawn at random. The table gives S(Q, E) in thousandths of fm² per meV and atom, averaged over ranges of Q in 1/Å. Empty rows are skipped. Below the optical modes the scattering comes from few of the vectors, and is the least sure. Warming fills the low modes, but its thermal factor also weakens every one-phonon line, so the warm spectrum can lie under the cold one at high energies.

| Energy (meV) | 20 K, Q 0 to 2 | 20 K, Q 2 to 4 | 20 K, Q 4 to 6 | 20 K, Q 6 to 8 | 20 K, Q 8 to 10 | 300 K, Q 2 to 10 |
| --- | --- | --- | --- | --- | --- | --- |
| 0.0 to 1.8 | 1.0 | 21.9 | 50.1 | 89.4 | 111.5 | 295.6 |
| 1.8 to 3.7 | 6.3 | 95.4 | 222.4 | 385.7 | 474.6 | 574.4 |
| 3.7 to 5.5 | 5.4 | 67.7 | 159.0 | 286.6 | 383.5 | 427.2 |
| 5.5 to 7.4 | 5.8 | 61.2 | 143.0 | 273.2 | 371.4 | 328.4 |
| 7.4 to 9.2 | 3.6 | 43.1 | 99.8 | 188.1 | 253.6 | 195.5 |
| 9.2 to 11.1 | 5.2 | 57.4 | 144.6 | 252.8 | 335.2 | 210.7 |
| 11.1 to 12.9 | 4.3 | 46.7 | 107.0 | 193.0 | 256.1 | 147.4 |
| 12.9 to 14.8 | 4.5 | 44.3 | 106.9 | 186.6 | 254.9 | 127.1 |
| 14.8 to 16.6 | 5.8 | 45.6 | 116.1 | 201.2 | 263.4 | 126.8 |
| 16.6 to 18.5 | 3.9 | 31.4 | 78.5 | 128.6 | 168.9 | 77.3 |
| 18.5 to 20.3 | 2.6 | 21.5 | 48.2 | 81.5 | 115.7 | 45.7 |
| 20.3 to 22.2 | 2.2 | 15.3 | 40.0 | 63.6 | 93.8 | 34.1 |
| 22.2 to 24.0 | 2.9 | 20.1 | 48.2 | 84.7 | 120.5 | 41.9 |
| 24.0 to 25.9 | 3.2 | 20.9 | 53.9 | 88.3 | 122.3 | 41.1 |
| 25.9 to 27.7 | 2.2 | 13.6 | 34.0 | 55.1 | 71.6 | 20.9 |
| 27.7 to 29.6 | 3.1 | 17.8 | 42.6 | 68.0 | 94.0 | 29.3 |
| 29.6 to 31.4 | 3.3 | 17.0 | 39.4 | 67.8 | 90.7 | 26.2 |
| 31.4 to 33.3 | 2.1 | 10.6 | 24.6 | 43.4 | 56.8 | 18.5 |
| 33.3 to 35.1 | 1.1 | 4.1 | 12.0 | 21.0 | 30.1 | 9.2 |
| 35.1 to 37.0 | 1.8 | 8.8 | 21.2 | 36.2 | 53.7 | 16.9 |
| 37.0 to 38.8 | 1.3 | 6.8 | 16.3 | 29.4 | 39.1 | 12.0 |
| 38.8 to 40.7 | 1.1 | 4.4 | 10.4 | 16.9 | 26.3 | 6.6 |
| 40.7 to 42.5 | 1.3 | 5.0 | 11.5 | 21.3 | 28.9 | 8.4 |
| 42.5 to 44.4 | 1.0 | 4.1 | 12.4 | 17.6 | 25.4 | 7.2 |
| 44.4 to 46.2 | 0.4 | 3.2 | 7.4 | 11.7 | 14.9 | 3.9 |
| 46.2 to 48.1 | 0.2 | 2.1 | 5.1 | 7.9 | 10.0 | 2.8 |
| 48.1 to 49.9 | 0.6 | 5.4 | 13.2 | 19.6 | 33.8 | 10.5 |
| 49.9 to 51.8 | 0.2 | 1.7 | 4.3 | 7.6 | 12.0 | 3.5 |
| 51.8 to 53.6 | 0.0 | 0.2 | 0.8 | 1.2 | 1.1 | 0.5 |
| 53.6 to 55.5 | 0.0 | 0.0 | 0.1 | 0.0 | 0.0 | 0.0 |
| 57.3 to 59.2 | 0.1 | 0.6 | 2.5 | 3.3 | 6.1 | 1.6 |
| 59.2 to 61.0 | 0.6 | 4.7 | 12.8 | 21.6 | 31.4 | 8.9 |
| 61.0 to 62.9 | 1.4 | 7.4 | 20.8 | 34.2 | 49.0 | 13.1 |
| 62.9 to 64.7 | 1.3 | 6.5 | 17.1 | 28.7 | 41.2 | 9.8 |
| 64.7 to 66.6 | 1.4 | 6.5 | 17.1 | 29.6 | 45.0 | 10.7 |
| 66.6 to 68.4 | 0.3 | 1.5 | 4.2 | 7.2 | 10.2 | 2.7 |
| 68.4 to 70.3 | 0.4 | 1.7 | 4.8 | 8.2 | 11.8 | 2.9 |
| 70.3 to 72.1 | 0.2 | 0.8 | 1.6 | 3.1 | 5.2 | 1.0 |

These are the peaks of the mean spectrum at 20 K. A peak is a bin, 0.92 meV wide, that stands over three combined standard errors above the dip between it and any higher one. The search starts after the first bin that lies wholly above 0.1 THz, and at most the ten highest are listed.

| Energy (meV) | THz | S (fm² per meV and atom) | Standard error of S over ten batches of directions |
| --- | --- | --- | --- |
| 3.2 | 0.78 | 0.3106 | ±0.0072 |
| 6.0 | 1.45 | 0.2252 | ±0.0055 |
| 10.6 | 2.57 | 0.2157 | ±0.0031 |
| 13.4 | 3.24 | 0.1546 | ±0.0013 |
| 15.3 | 3.69 | 0.1673 | ±0.0030 |
| 22.7 | 5.48 | 0.0825 | ±0.0015 |
| 24.5 | 5.93 | 0.0960 | ±0.0011 |
| 28.2 | 6.82 | 0.0628 | ±0.0015 |
| 31.0 | 7.49 | 0.0558 | ±0.0012 |
| 32.8 | 7.94 | 0.0448 | ±0.0009 |

## Limits

As a test, six supercells were drawn from the harmonic phonons' own distribution of displacements, with zero-point motion. This is the rms force that the harmonic constants miss in them, as a share of the whole, at the first of 100, 300 and 600 K where it passes 40%. The test's supercell is smaller than the phonons', and has harmonic constants of its own. A large share need not shift an element's mean frequency much.

| T (K) | All atoms of ordering F1-1 | F | K | Rb | Ag | Sn |
| --- | --- | --- | --- | --- | --- | --- |
| 300 | 37% | 37% | 46% | 36% | 40% | 35% |
| 600 | 53% | 52% | 56% | 58% | 67% | 52% |

| T (K) | All atoms of ordering F1-3 | F | K | Rb | Ag | Sn |
| --- | --- | --- | --- | --- | --- | --- |
| 300 | 45% | 45% | 42% | 41% | 72% | 43% |

| T (K) | All atoms of ordering F1-4 | F | K | Rb | Ag | Sn |
| --- | --- | --- | --- | --- | --- | --- |
| 100 | 23% | 22% | 24% | 27% | 41% | 23% |
| 300 | 45% | 45% | 39% | 47% | 61% | 44% |

The bars cover the sampling alone. Incoherent scattering, absorption, scattering by several phonons and the modes' widths are left out, as is which Q and E an instrument can reach. In ordering F1-1 53% of the rms force at 600 K isn't harmonic, so its values at that temperature and above are rough. For K in ordering F1-1 46% of the rms force isn't harmonic at 300 K, so that element's motion is rough from there. In ordering F1-3 45% of the rms force at 300 K isn't harmonic, so its values at that temperature and above are rough. In ordering F1-4 45% of the rms force at 300 K isn't harmonic, so its values at that temperature and above are rough. For Ag in ordering F1-4 41% of the rms force isn't harmonic at 100 K, so that element's motion is rough from there. No separate long-range electric term is added to the phonons, so the splitting of longitudinal from transverse optical modes is missing at Γ and rough near it.
